# Molecular dynamics: survival, melting and thermal motion: CaNi5Sn3, polymorph S1

CaNi5Sn3 is treated as an alloy, with no charges.

Classical molecular dynamics in a learned interatomic potential, by velocity Verlet with stochastic rescaling of the velocities and of the cell, which sample the constant-temperature, constant-pressure ensemble. It asks whether the structure survives heat, where it melts, and how its atoms move. The nuclei are classical, which overstates the heat capacity and the expansion of light or stiffly bound atoms near room temperature, and understates their motion. The potential has no explicit electrons. The runs last tens of picoseconds in small boxes, so surviving them shows that nothing happens quickly, and says nothing of slow decomposition.

## The box

Relaxed again in the learned potential, the cell has 18 atoms, with a = 4.219, b = 8.998 and c = 8.998 Å, α = 120.0°, β = 90.0° and γ = 90.0°. Its volume is 16.436 Å³ per atom, 1.3% more than in r²SCAN+rVV10. This is the smallest cell with its shortest edges, and all directions below refer to it.

| Atom | Element | x | y | z |
| --- | --- | --- | --- | --- |
| 1 | Ca | 0.0000 | 0.6667 | 0.3333 |
| 2 | Ca | 0.0000 | 0.3333 | 0.6667 |
| 3 | Ni | 0.5000 | 0.1717 | 0.3393 |
| 4 | Ni | 0.5000 | 0.6607 | 0.8325 |
| 5 | Ni | 0.5000 | 0.1675 | 0.8283 |
| 6 | Ni | 0.5000 | 0.8325 | 0.6607 |
| 7 | Ni | 0.5000 | 0.3393 | 0.1717 |
| 8 | Ni | 0.5000 | 0.8283 | 0.1675 |
| 9 | Ni | 0.0000 | 0.6729 | 0.0000 |
| 10 | Ni | 0.0000 | 0.3271 | 0.3271 |
| 11 | Ni | 0.0000 | 0.0000 | 0.6729 |
| 12 | Ni | 0.5000 | 0.0000 | 0.0000 |
| 13 | Sn | 0.0000 | 0.7914 | 0.7914 |
| 14 | Sn | 0.0000 | 0.2086 | 0.0000 |
| 15 | Sn | 0.0000 | 0.0000 | 0.2086 |
| 16 | Sn | 0.5000 | 0.5009 | 0.0000 |
| 17 | Sn | 0.5000 | 0.0000 | 0.5009 |
| 18 | Sn | 0.5000 | 0.4991 | 0.4991 |

It was repeated 3×2×2 times, which gives 216 atoms and a box 12.7 Å wide at its narrowest. The time step was 3 fs, set by the lightest atom.

## Heating until it flows

Three independent runs began at 100 K and were heated at 20 K/ps at zero pressure, with the cell free to change size and shape. The first run's table has every element. Each row is a mean over 2 ps. An element's order is the projection of its 20 strongest Bragg amplitudes on those of the crystal at rest, Re Σ F(hkl) F₀(hkl)* / Σ |F₀(hkl)|². Vibration lowers it gently, and melting takes it to 0. Its move is the mean squared shift, in Å², of its atoms' mean positions since two rows before. The order counts as lost from where its mean over the atoms stays under 0.25, which sliding layers or turning groups can bring about too. The box flows from where every element's move stays over 1.5 Å².

| T (K) | Enthalpy (meV/atom) | V (Å³/atom) | Ca order | Ni order | Sn order | Mean order | Ca move | Ni move | Sn move |
| --- | --- | --- | --- | --- | --- | --- | --- | --- | --- |
| 120 | 0.0 | 16.506 | 0.99 | 0.99 | 0.99 | 0.99 | 0.00 | 0.00 | 0.00 |
| 160 | 10.9 | 16.550 | 0.99 | 0.99 | 0.99 | 0.99 | 0.00 | 0.00 | 0.00 |
| 199 | 21.7 | 16.558 | 0.99 | 0.98 | 0.99 | 0.98 | 0.00 | 0.00 | 0.00 |
| 239 | 32.0 | 16.576 | 0.99 | 0.98 | 0.98 | 0.98 | 0.00 | 0.00 | 0.00 |
| 279 | 43.6 | 16.653 | 0.98 | 0.98 | 0.98 | 0.98 | 0.00 | 0.00 | 0.00 |
| 319 | 50.7 | 16.643 | 0.98 | 0.97 | 0.98 | 0.98 | 0.00 | 0.00 | 0.00 |
| 358 | 63.3 | 16.631 | 0.98 | 0.97 | 0.97 | 0.97 | 0.00 | 0.00 | 0.00 |
| 398 | 76.9 | 16.737 | 0.97 | 0.97 | 0.97 | 0.97 | 0.00 | 0.00 | 0.00 |
| 438 | 82.8 | 16.717 | 0.97 | 0.96 | 0.96 | 0.96 | 0.00 | 0.00 | 0.00 |
| 478 | 95.5 | 16.743 | 0.97 | 0.95 | 0.96 | 0.96 | 0.00 | 0.00 | 0.00 |
| 518 | 107.3 | 16.830 | 0.96 | 0.95 | 0.96 | 0.96 | 0.00 | 0.00 | 0.00 |
| 557 | 113.4 | 16.796 | 0.96 | 0.95 | 0.96 | 0.95 | 0.00 | 0.00 | 0.00 |
| 597 | 130.5 | 16.836 | 0.96 | 0.95 | 0.95 | 0.95 | 0.00 | 0.00 | 0.00 |
| 637 | 143.7 | 16.881 | 0.95 | 0.93 | 0.94 | 0.94 | 0.00 | 0.00 | 0.00 |
| 677 | 155.1 | 16.895 | 0.96 | 0.93 | 0.94 | 0.94 | 0.00 | 0.00 | 0.00 |
| 716 | 159.8 | 16.883 | 0.95 | 0.93 | 0.94 | 0.94 | 0.00 | 0.00 | 0.00 |
| 756 | 165.8 | 16.962 | 0.95 | 0.93 | 0.94 | 0.93 | 0.00 | 0.00 | 0.00 |
| 796 | 193.0 | 17.013 | 0.94 | 0.91 | 0.93 | 0.92 | 0.00 | 0.00 | 0.00 |
| 836 | 195.9 | 17.065 | 0.94 | 0.91 | 0.93 | 0.92 | 0.00 | 0.00 | 0.00 |
| 876 | 197.0 | 17.071 | 0.94 | 0.91 | 0.93 | 0.92 | 0.00 | 0.00 | 0.00 |
| 915 | 212.5 | 17.091 | 0.94 | 0.91 | 0.92 | 0.92 | 0.00 | 0.00 | 0.00 |
| 955 | 232.7 | 17.202 | 0.92 | 0.90 | 0.92 | 0.91 | 0.00 | 0.00 | 0.00 |
| 995 | 237.8 | 17.109 | 0.93 | 0.90 | 0.91 | 0.91 | 0.00 | 0.00 | 0.00 |
| 1035 | 250.1 | 17.206 | 0.92 | 0.89 | 0.91 | 0.90 | 0.00 | 0.00 | 0.00 |
| 1074 | 272.9 | 17.289 | 0.92 | 0.87 | 0.88 | 0.88 | 0.00 | 0.00 | 0.00 |
| 1114 | 268.1 | 17.229 | 0.92 | 0.88 | 0.90 | 0.89 | 0.00 | 0.00 | 0.00 |
| 1154 | 281.7 | 17.325 | 0.92 | 0.87 | 0.90 | 0.89 | 0.00 | 0.00 | 0.00 |
| 1194 | 290.7 | 17.286 | 0.91 | 0.87 | 0.89 | 0.88 | 0.00 | 0.00 | 0.00 |
| 1234 | 303.1 | 17.361 | 0.91 | 0.87 | 0.88 | 0.88 | 0.00 | 0.00 | 0.00 |
| 1273 | 325.9 | 17.504 | 0.90 | 0.85 | 0.88 | 0.86 | 0.00 | 0.00 | 0.00 |
| 1313 | 336.0 | 17.438 | 0.90 | 0.85 | 0.88 | 0.86 | 0.00 | 0.00 | 0.00 |
| 1353 | 339.5 | 17.486 | 0.90 | 0.85 | 0.88 | 0.86 | 0.00 | 0.01 | 0.00 |
| 1393 | 364.8 | 17.610 | 0.90 | 0.83 | 0.86 | 0.85 | 0.00 | 0.01 | 0.00 |
| 1433 | 378.9 | 17.524 | 0.88 | 0.83 | 0.86 | 0.84 | 0.00 | 0.01 | 0.01 |
| 1472 | 396.8 | 17.680 | 0.88 | 0.80 | 0.83 | 0.82 | 0.00 | 0.01 | 0.01 |
| 1512 | 401.7 | 17.646 | 0.87 | 0.80 | 0.83 | 0.82 | 0.00 | 0.01 | 0.01 |
| 1552 | 412.9 | 17.710 | 0.87 | 0.80 | 0.83 | 0.81 | 0.00 | 0.01 | 0.01 |
| 1592 | 416.5 | 17.686 | 0.87 | 0.81 | 0.83 | 0.82 | 0.00 | 0.01 | 0.01 |
| 1631 | 422.1 | 17.713 | 0.88 | 0.80 | 0.84 | 0.82 | 0.00 | 0.01 | 0.01 |
| 1671 | 459.8 | 17.922 | 0.85 | 0.77 | 0.80 | 0.79 | 0.01 | 0.01 | 0.01 |
| 1711 | 472.4 | 18.035 | 0.85 | 0.76 | 0.79 | 0.78 | 0.01 | 0.01 | 0.01 |
| 1751 | 476.2 | 17.829 | 0.86 | 0.76 | 0.81 | 0.79 | 0.01 | 0.02 | 0.01 |
| 1791 | 485.9 | 17.952 | 0.85 | 0.74 | 0.78 | 0.77 | 0.01 | 0.02 | 0.02 |
| 1830 | 488.2 | 18.002 | 0.85 | 0.73 | 0.78 | 0.76 | 0.01 | 0.05 | 0.03 |
| 1870 | 543.5 | 18.090 | 0.83 | 0.67 | 0.73 | 0.71 | 0.01 | 0.31 | 0.05 |
| 1910 | 584.9 | 18.418 | 0.75 | 0.52 | 0.61 | 0.58 | 0.09 | 0.46 | 0.11 |
| 1950 | 696.4 | 18.751 | 0.44 | 0.17 | 0.23 | 0.22 | 0.67 | 3.19 | 1.14 |
| 1989 | 738.9 | 18.965 | 0.13 | 0.02 | 0.03 | 0.03 | 5.05 | 9.59 | 5.59 |
| 2029 | 778.3 | 19.290 | 0.01 | 0.00 | 0.02 | 0.00 | 9.18 | 11.77 | 7.67 |
| 2069 | 835.3 | 19.578 | 0.01 | 0.00 | 0.01 | 0.00 | 7.48 | 14.56 | 11.16 |
| 2109 | 845.5 | 19.680 | 0.00 | 0.00 | 0.00 | 0.00 | 13.43 | 18.54 | 14.32 |
| 2149 | 840.9 | 19.371 | 0.00 | 0.00 | 0.01 | 0.00 | 17.55 | 17.55 | 15.63 |

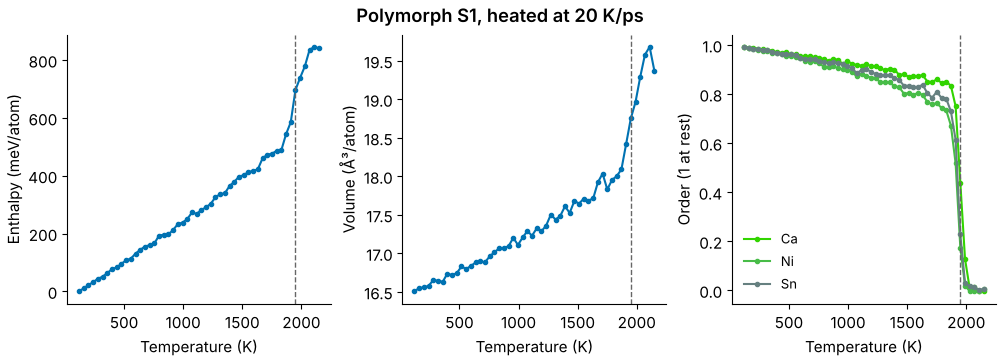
The enthalpy (from the first point), volume and each element's order as polymorph S1 is heated at 20 K/ps in the learned potential. The dashed line, at 1950 K, is where the order's mean over the atoms falls under 0.25 for good.

Heated at 20 K/ps, the crystal lost its order at about 1950 K, and all its atoms flowed from about 1989 K. A perfect crystal with no surface superheats at this rate, so it would melt below where it flowed.



## The crystal beside its own melt

A second copy of the box was melted, and cooled to 1390 K. That melt and the crystal were each followed there for 8 ps at zero pressure. The enthalpy is from the crystal at rest. Errors are from five blocks, and are doubled, since blocks so short are correlated.

|  | Enthalpy (meV/atom) | V (Å³/atom) |
| --- | --- | --- |
| Crystal | 384.0 ± 3.8 | 17.513 ± 0.031 |
| Melt | 584.8 ± 4.8 | 18.377 ± 0.043 |

So the heat of melting at that temperature is 584.8 − 384.0 = 201 ± 6 meV per atom, and the volume changes by 18.377/17.513 − 1 = 5%. A melt that is thick at that temperature may not have had time to settle, which those errors leave out.

A surface takes away the barrier to melting, so such a melt was stacked on a slab of the crystal 25.9 Å thick, cut across the a axis where that leaves the least dipole. That gave 648 atoms, 40.5 Å long, with two interfaces of 294 Å². Copies settled for 4 ps at each temperature and then ran for 40 ps at zero pressure. Melting takes up heat and freezing gives it out, so the enthalpy shows which side grows. The table has it in meV per atom, from the mean of each run's first three values.

| Time (ps) | 1110 K | 1250 K | 1390 K | 1530 K | 1670 K | 1810 K |
| --- | --- | --- | --- | --- | --- | --- |
| 1 | 3.7 | 4.7 | -1.9 | -4.9 | -6.1 | -24.7 |
| 3 | -0.8 | -5.9 | 1.9 | 6.9 | 1.8 | -0.7 |
| 5 | -2.9 | 1.1 | -0.1 | -2.1 | 4.3 | 25.4 |
| 7 | -8.6 | -8.0 | -1.2 | 4.6 | 16.7 | 12.8 |
| 9 | -13.5 | -12.4 | 12.0 | 16.2 | 45.4 | 20.8 |
| 11 | -13.2 | -5.0 | 2.4 | 13.1 | 61.2 | 23.3 |
| 13 | -7.4 | -11.3 | 7.5 | 21.3 | 56.2 | 33.9 |
| 15 | -7.3 | -3.7 | 9.3 | 16.2 | 66.8 | 29.7 |
| 17 | -13.9 | -2.6 | 7.9 | 23.8 | 44.9 | 29.0 |
| 19 | -7.2 | -10.2 | 18.1 | 14.9 | 52.1 | 25.3 |
| 21 | -12.4 | -10.3 | 13.9 | 28.1 | 64.4 | 21.5 |
| 23 | -5.4 | -13.2 | 4.9 | 35.8 | 61.7 | 12.4 |
| 25 | -7.4 | -5.1 | 0.9 | 17.9 | 59.1 | 34.4 |
| 27 | -7.4 | -7.3 | 8.9 | 36.5 | 75.8 | 17.0 |
| 29 | -8.8 | -0.3 | 11.0 | 44.1 | 63.3 | 31.2 |
| 31 | -7.4 | -17.5 | 3.1 | 31.6 | 72.9 | 24.8 |
| 33 | -8.8 | -14.0 | 5.2 | 28.8 | 58.6 | 24.2 |
| 35 | -14.6 | -18.8 | 15.7 | 33.0 | 48.3 | 28.4 |
| 37 | -20.2 | -18.9 | 4.9 | 42.4 | 49.5 | 17.5 |
| 39 | -14.7 | -26.8 | 6.7 | 42.9 | 53.2 | 19.9 |

The mean of the last three values, over the heat of melting of 201 meV per atom, is the run's rise, which is about the share of the box that melted between those times. It misses what melted sooner, so it can be small in a hot run whose slab has gone. Its error is from the scatter between successive values, taken 1.6 times since they are correlated. The table also gives the share of each element's atoms in the slab that ended within 1.5 Å of where they began, and the share of the melt's atoms within 0.7 Å of the crystal's lattice, carried on beyond its faces, at the start and at the end. A run melts if its rise is over 6% and over twice its error. If instead no element kept 30% of its places, its slab counts as gone, by melting while it settled, provided that a colder run melted. Otherwise it has only left its places, as sliding would do too. It grows if half the melt ends on the lattice, or if the enthalpy fell by 6% and the share on the lattice rose by 10 points, since a cold melt also gives out heat by relaxing.

| T (K) | Rise (%) | Ca kept (%) | Ni kept (%) | Sn kept (%) | Melt on the lattice (%) | Verdict |
| --- | --- | --- | --- | --- | --- | --- |
| 1110 | -8 ± 2 | 100 | 100 | 100 | 14 to 18 | steady |
| 1250 | -11 ± 3 | 100 | 98 | 100 | 12 to 26 | grows |
| 1390 | 5 ± 3 | 100 | 84 | 90 | 12 to 12 | steady |
| 1530 | 20 ± 4 | 79 | 55 | 65 | 6 to 7 | melts |
| 1670 | 25 ± 6 | 0 | 1 | 3 | 6 to 6 | melts |
| 1810 | 11 ± 6 | 0 | 0 | 1 | 6 to 1 | slab gone |

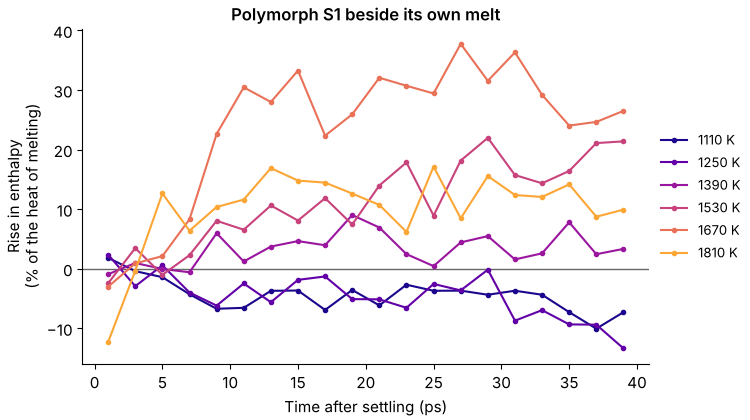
The enthalpy of a box of polymorph S1 and its melt against time, at 6 temperatures, from each run's start and as a share of the heat of melting. A rising line is melting, and a falling one is growth or a relaxing melt. A level line is a slab that neither melts nor grows, or one that has already gone. At 1810 K the slab had gone, but any rise from the run's start to its end is too small or too uncertain to show by itself that it melted.

Beside its own melt it grew at 1250 K and melted from 1530 K, so the potential's melting point lies between the two. A complex crystal grows far more slowly than it melts, and a slab this thin can melt a little below the bulk. This is melting to a liquid of the same composition, and a real sample may first split into other compounds, which takes longer than any of these runs.

## Runs at fixed temperatures

Independent runs began from the crystal at rest. Each settled for 10 ps and was measured for 20 ps at zero pressure, and then ran for 20 ps in its mean cell with a weak thermostat, so that the vibrations are undisturbed. The temperatures were chosen from the runs above. The enthalpy is measured from the crystal at rest, and errors are from five blocks.

| T set (K) | T found (K) | Enthalpy (meV/atom) | V (Å³/atom) | a (Å) | b (Å) | c (Å) | α (°) | β (°) | γ (°) |
| --- | --- | --- | --- | --- | --- | --- | --- | --- | --- |
| 300 | 303 | 79.4 ± 0.9 | 16.633 ± 0.007 | 4.238 ± 0.002 | 9.035 ± 0.008 | 9.035 ± 0.002 | 120.06 ± 0.09 | 89.99 ± 0.06 | 89.94 ± 0.04 |
| 575 | 571 | 151.4 ± 2.6 | 16.830 ± 0.014 | 4.253 ± 0.004 | 9.063 ± 0.011 | 9.083 ± 0.004 | 120.08 ± 0.09 | 89.95 ± 0.06 | 89.93 ± 0.05 |
| 850 | 847 | 228.2 ± 2.6 | 17.061 ± 0.010 | 4.280 ± 0.008 | 9.092 ± 0.016 | 9.111 ± 0.010 | 119.97 ± 0.03 | 90.05 ± 0.04 | 89.86 ± 0.05 |
| 1125 | 1128 | 308.5 ± 4.6 | 17.265 ± 0.013 | 4.294 ± 0.004 | 9.157 ± 0.011 | 9.151 ± 0.008 | 120.25 ± 0.13 | 90.09 ± 0.10 | 90.16 ± 0.22 |
| 1400 | 1408 | 395.7 ± 6.5 | 17.568 ± 0.026 | 4.311 ± 0.007 | 9.219 ± 0.020 | 9.203 ± 0.013 | 120.14 ± 0.19 | 89.98 ± 0.10 | 89.88 ± 0.12 |

A run that is still changing shows a drift. These are successive tenths of each measured stretch, as the enthalpy in meV per atom and V in Å³ per atom.

| Tenth | 300 K | 575 K | 850 K | 1125 K | 1400 K |
| --- | --- | --- | --- | --- | --- |
| 1 | 84.1, 16.662 | 152.7, 16.804 | 224.2, 17.056 | 306.3, 17.199 | 385.3, 17.524 |
| 2 | 80.6, 16.637 | 160.6, 16.868 | 224.8, 17.031 | 310.3, 17.267 | 373.7, 17.492 |
| 3 | 77.2, 16.642 | 157.9, 16.808 | 225.0, 17.070 | 318.2, 17.266 | 386.1, 17.546 |
| 4 | 79.3, 16.655 | 155.3, 16.898 | 220.0, 17.097 | 312.6, 17.275 | 397.3, 17.577 |
| 5 | 81.5, 16.608 | 144.0, 16.865 | 228.9, 17.088 | 321.2, 17.339 | 390.4, 17.538 |
| 6 | 78.6, 16.625 | 151.0, 16.833 | 227.0, 17.072 | 315.7, 17.276 | 414.5, 17.682 |
| 7 | 79.9, 16.626 | 153.0, 16.840 | 231.2, 17.058 | 312.3, 17.306 | 417.8, 17.693 |
| 8 | 78.9, 16.608 | 151.9, 16.834 | 226.6, 17.068 | 304.0, 17.222 | 416.2, 17.595 |
| 9 | 76.1, 16.619 | 141.9, 16.779 | 232.7, 17.000 | 288.3, 17.228 | 385.4, 17.494 |
| 10 | 77.6, 16.645 | 145.6, 16.771 | 242.1, 17.066 | 295.5, 17.266 | 390.2, 17.541 |

Straight lines were put through the runs at 300, 575, 850, 1125 and 1400 K. They take the two coldest runs, and further ones for as long as the framework stands, no element diffuses and the relaxed frame stays within 3 meV per atom of the coldest's (below). A line's slope is Σ (T − T̄) y / Σ (T − T̄)², where T is the temperature found and Σ (T − T̄)² = 765697 K². With y = ln V, the volume's expansion is 37.358/765697 = 49 ± 2 × 10⁻⁶/K. The same for a, b and c gives 16 ± 1, 18 ± 2 and 16 ± 1 × 10⁻⁶/K. With y the enthalpy in meV, the heat capacity is 218569/765697 = 0.2855 meV/K per atom, or 3.31 ± 0.06 k. The errors are from the blocks' errors, or from the points' scatter about the line where that is larger. These are means over that range with classical nuclei, and a classical harmonic crystal has exactly 3 k.

## Whether it survives

The last frame of each run was relaxed at 0 K, cell and all. A crystal that only vibrated returns to its starting energy, one that gathered defects ends above it, and an end below it is a lower structure or distortion that this box can hold. The framework counts as standing if the order's mean over the atoms is over 0.2 and some element's is over 0.3.

| T (K) | Ca order | Ni order | Sn order | Mean order | Relaxed energy (meV/atom) | Relaxed V (Å³/atom) | Atoms off their sites |
| --- | --- | --- | --- | --- | --- | --- | --- |
| 300 | 0.98 | 0.97 | 0.98 | 0.97 | 0.0 | 16.435 | 0 |
| 575 | 0.96 | 0.94 | 0.95 | 0.95 | 0.0 | 16.436 | 0 |
| 850 | 0.93 | 0.91 | 0.92 | 0.91 | 0.0 | 16.436 | 0 |
| 1125 | 0.91 | 0.87 | 0.89 | 0.88 | 0.0 | 16.437 | 0 |
| 1400 | 0.89 | 0.84 | 0.86 | 0.85 | 0.0 | 16.436 | 0 |

The framework stood for 50 ps at 300, 575, 850, 1125 and 1400 K. Relaxed at 0 K, the last frame from 300, 575, 850, 1125 and 1400 K returned to the starting structure. No element's own diffusion was resolved while the framework stood.

## Thermal motion

The atoms' paths were followed over the last 40 ps of each run.

The mean squared displacement of Ca, in Å²:

| Time (ps) | 300 K | 575 K | 850 K | 1125 K | 1400 K |
| --- | --- | --- | --- | --- | --- |
| 0.05 | 0.040 | 0.073 | 0.113 | 0.144 | 0.181 |
| 0.10 | 0.080 | 0.150 | 0.234 | 0.303 | 0.389 |
| 0.15 | 0.054 | 0.107 | 0.172 | 0.239 | 0.321 |
| 0.26 | 0.062 | 0.117 | 0.178 | 0.231 | 0.296 |
| 0.46 | 0.052 | 0.097 | 0.148 | 0.191 | 0.251 |
| 0.77 | 0.045 | 0.088 | 0.144 | 0.196 | 0.265 |
| 1.33 | 0.045 | 0.088 | 0.149 | 0.200 | 0.273 |
| 2.29 | 0.046 | 0.099 | 0.157 | 0.207 | 0.273 |
| 3.98 | 0.048 | 0.092 | 0.149 | 0.209 | 0.273 |
| 6.02 | 0.051 | 0.096 | 0.156 | 0.208 | 0.269 |
| 8.01 | 0.053 | 0.096 | 0.153 | 0.204 | 0.273 |
| 10.00 | 0.051 | 0.095 | 0.159 | 0.208 | 0.276 |
| 11.98 | 0.053 | 0.091 | 0.158 | 0.198 | 0.277 |
| 13.97 | 0.049 | 0.095 | 0.147 | 0.204 | 0.252 |
| 16.01 | 0.046 | 0.101 | 0.153 | 0.201 | 0.272 |

The mean squared displacement of Ni, in Å²:

| Time (ps) | 300 K | 575 K | 850 K | 1125 K | 1400 K |
| --- | --- | --- | --- | --- | --- |
| 0.05 | 0.026 | 0.050 | 0.075 | 0.099 | 0.124 |
| 0.10 | 0.051 | 0.101 | 0.159 | 0.214 | 0.278 |
| 0.15 | 0.048 | 0.099 | 0.163 | 0.229 | 0.312 |
| 0.26 | 0.046 | 0.093 | 0.154 | 0.221 | 0.308 |
| 0.46 | 0.040 | 0.077 | 0.128 | 0.188 | 0.267 |
| 0.77 | 0.036 | 0.077 | 0.130 | 0.184 | 0.260 |
| 1.33 | 0.040 | 0.078 | 0.130 | 0.193 | 0.279 |
| 2.29 | 0.036 | 0.079 | 0.133 | 0.191 | 0.273 |
| 3.98 | 0.042 | 0.078 | 0.128 | 0.187 | 0.273 |
| 6.02 | 0.037 | 0.079 | 0.137 | 0.195 | 0.271 |
| 8.01 | 0.039 | 0.080 | 0.136 | 0.190 | 0.274 |
| 10.00 | 0.040 | 0.080 | 0.134 | 0.191 | 0.276 |
| 11.98 | 0.041 | 0.081 | 0.136 | 0.194 | 0.265 |
| 13.97 | 0.041 | 0.078 | 0.135 | 0.188 | 0.258 |
| 16.01 | 0.038 | 0.079 | 0.133 | 0.190 | 0.276 |

The mean squared displacement of Sn, in Å²:

| Time (ps) | 300 K | 575 K | 850 K | 1125 K | 1400 K |
| --- | --- | --- | --- | --- | --- |
| 0.05 | 0.014 | 0.027 | 0.041 | 0.054 | 0.067 |
| 0.10 | 0.039 | 0.075 | 0.114 | 0.151 | 0.192 |
| 0.15 | 0.056 | 0.110 | 0.170 | 0.228 | 0.295 |
| 0.26 | 0.055 | 0.114 | 0.184 | 0.261 | 0.361 |
| 0.46 | 0.037 | 0.071 | 0.118 | 0.174 | 0.248 |
| 0.77 | 0.038 | 0.078 | 0.124 | 0.169 | 0.240 |
| 1.33 | 0.040 | 0.079 | 0.126 | 0.180 | 0.254 |
| 2.29 | 0.035 | 0.077 | 0.127 | 0.185 | 0.260 |
| 3.98 | 0.044 | 0.075 | 0.119 | 0.183 | 0.260 |
| 6.02 | 0.035 | 0.078 | 0.130 | 0.188 | 0.255 |
| 8.01 | 0.038 | 0.079 | 0.134 | 0.182 | 0.247 |
| 10.00 | 0.040 | 0.081 | 0.129 | 0.186 | 0.254 |
| 11.98 | 0.041 | 0.080 | 0.133 | 0.180 | 0.247 |
| 13.97 | 0.039 | 0.074 | 0.130 | 0.180 | 0.256 |
| 16.01 | 0.038 | 0.078 | 0.134 | 0.177 | 0.259 |

U is the variance of an atom's position along one direction, for the atoms that kept to one site, with their mean position over each picosecond within 1 Å of it, and B = 8π²U is the thermal factor that diffraction would measure. Their errors are from the scatter among copies of one site, and from how far the run was off its temperature, and are doubled, since the copies don't move independently. The counts and the furthest move compare an atom's mean position in the last picosecond with that in the first, so they leave out vibration and fast turning. D is a sixth of the slope of the mean squared displacement, between a tenth and four tenths of the run. It is resolved if it's over three times its error, from resampling the atoms, and ten atoms went beyond 2 Å, or if it's over twice its error and five went beyond 6 Å. The element then diffuses if two went beyond 6 Å, and otherwise D is an upper limit. Short of that, it changes place if any atom went beyond 2 Å, and strays if over a quarter of its atoms didn't keep to one site. Otherwise it vibrates, off its site if half its atoms ended over 0.5 Å from any.

| T (K) | Element | Atoms | Kept one site | Median from a site (Å) | U (Å²) | B (Å²) | Over 2 Å | Over 6 Å | Furthest (Å) | D (cm²/s) | Verdict |
| --- | --- | --- | --- | --- | --- | --- | --- | --- | --- | --- | --- |
| 300 | Ca | 24 | 24 | 0.02 | 0.0083 ± 0.0003 | 0.65 ± 0.02 | 0 | 0 | 0.0 | not resolved | vibrates |
| 300 | Ni | 120 | 120 | 0.02 | 0.0067 ± 0.0002 | 0.53 ± 0.01 | 0 | 0 | 0.1 | not resolved | vibrates |
| 300 | Sn | 72 | 72 | 0.02 | 0.0066 ± 0.0002 | 0.52 ± 0.02 | 0 | 0 | 0.0 | not resolved | vibrates |
| 575 | Ca | 24 | 24 | 0.02 | 0.0160 ± 0.0005 | 1.26 ± 0.04 | 0 | 0 | 0.1 | not resolved | vibrates |
| 575 | Ni | 120 | 120 | 0.02 | 0.0135 ± 0.0002 | 1.06 ± 0.02 | 0 | 0 | 0.1 | not resolved | vibrates |
| 575 | Sn | 72 | 72 | 0.03 | 0.0133 ± 0.0003 | 1.05 ± 0.02 | 0 | 0 | 0.1 | not resolved | vibrates |
| 850 | Ca | 24 | 24 | 0.03 | 0.0255 ± 0.0007 | 2.01 ± 0.05 | 0 | 0 | 0.1 | not resolved | vibrates |
| 850 | Ni | 120 | 120 | 0.04 | 0.0223 ± 0.0003 | 1.76 ± 0.02 | 0 | 0 | 0.2 | not resolved | vibrates |
| 850 | Sn | 72 | 72 | 0.04 | 0.0215 ± 0.0003 | 1.69 ± 0.03 | 0 | 0 | 0.2 | not resolved | vibrates |
| 1125 | Ca | 24 | 24 | 0.04 | 0.0343 ± 0.0007 | 2.71 ± 0.06 | 0 | 0 | 0.1 | not resolved | vibrates |
| 1125 | Ni | 120 | 120 | 0.05 | 0.0319 ± 0.0003 | 2.52 ± 0.03 | 0 | 0 | 0.2 | not resolved | vibrates |
| 1125 | Sn | 72 | 72 | 0.05 | 0.0305 ± 0.0006 | 2.41 ± 0.04 | 0 | 0 | 0.2 | not resolved | vibrates |
| 1400 | Ca | 24 | 24 | 0.06 | 0.0458 ± 0.0012 | 3.61 ± 0.10 | 0 | 0 | 0.2 | not resolved | vibrates |
| 1400 | Ni | 120 | 120 | 0.07 | 0.0448 ± 0.0007 | 3.54 ± 0.06 | 0 | 0 | 0.3 | not resolved | vibrates |
| 1400 | Sn | 72 | 72 | 0.07 | 0.0424 ± 0.0009 | 3.35 ± 0.07 | 0 | 0 | 0.3 | not resolved | vibrates |

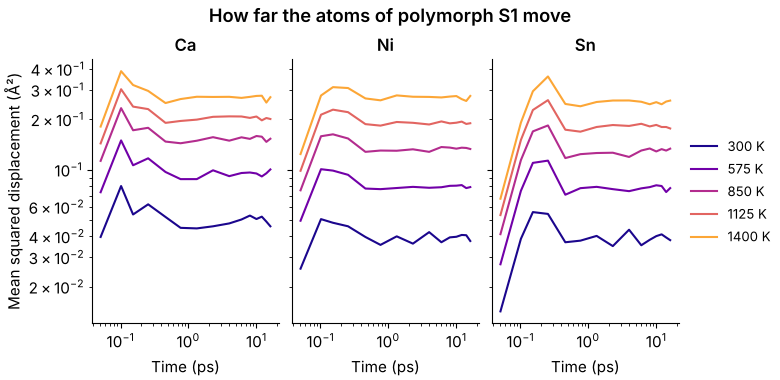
Each element's mean squared displacement against time in polymorph S1, with no defects put in. A level line is bounded motion, such as vibration or a group's turning, and one that keeps rising is hopping, diffusion or the sliding of layers or chains.

## Radial distributions

g(r) is the density of one element's atoms at a distance r from another's, over their mean density. It was gathered in the mean cell in steps of 0.05 Å, and is printed in steps of 0.1 Å from the first that isn't empty.

At 300 K:

| r (Å) | Ca–Ca | Ca–Ni | Ca–Sn | Ni–Ni | Ni–Sn | Sn–Sn |
| --- | --- | --- | --- | --- | --- | --- |
| 2.35 | 0 | 0 | 0 | 0.18 | 0.14 | 0 |
| 2.45 | 0 | 0 | 0 | 2.04 | 3.52 | 0 |
| 2.55 | 0 | 0 | 0 | 5.68 | 10.04 | 0 |
| 2.65 | 0 | 0 | 0 | 5.65 | 6.76 | 0 |
| 2.75 | 0 | 0.06 | 0 | 2.51 | 2.11 | 0 |
| 2.85 | 0 | 0.60 | 0 | 0.60 | 1.04 | 0 |
| 2.95 | 0 | 2.20 | 0 | 0.07 | 0.59 | 0.01 |
| 3.05 | 0 | 3.28 | 0.10 | 0 | 0.21 | 0.21 |
| 3.15 | 0 | 3.39 | 1.18 | 0 | 0.05 | 1.03 |
| 3.25 | 0 | 3.96 | 5.00 | 0 | 0.01 | 2.71 |
| 3.35 | 0 | 4.08 | 7.77 | 0.06 | 0 | 3.26 |
| 3.45 | 0 | 2.26 | 5.60 | 0.26 | 0 | 2.40 |
| 3.55 | 0 | 0.73 | 3.01 | 0.58 | 0.02 | 0.89 |
| 3.65 | 0 | 0.15 | 3.07 | 0.67 | 0.16 | 0.13 |
| 3.75 | 0 | 0.01 | 2.51 | 0.44 | 0.57 | 0.01 |
| 3.85 | 0.05 | 0 | 1.25 | 0.14 | 1.08 | 0.01 |
| 3.95 | 0.67 | 0 | 0.30 | 0.05 | 0.95 | 0.05 |
| 4.05 | 1.70 | 0 | 0.05 | 0.21 | 0.50 | 0.31 |
| 4.15 | 3.05 | 0 | 0 | 0.74 | 0.26 | 1.26 |
| 4.25 | 3.44 | 0 | 0 | 1.24 | 0.23 | 2.12 |
| 4.35 | 2.80 | 0 | 0 | 1.57 | 0.54 | 3.32 |
| 4.45 | 1.21 | 0 | 0 | 2.48 | 1.14 | 4.68 |
| 4.55 | 0.29 | 0 | 0 | 2.72 | 1.28 | 3.26 |
| 4.65 | 0.04 | 0.06 | 0 | 1.57 | 0.75 | 1.12 |
| 4.75 | 0.02 | 0.46 | 0 | 0.58 | 0.90 | 0.18 |
| 4.85 | 0.08 | 2.00 | 0 | 0.74 | 2.06 | 0.01 |
| 4.95 | 0.35 | 3.98 | 0 | 1.60 | 2.88 | 0 |
| 5.05 | 1.73 | 4.09 | 0 | 1.93 | 2.11 | 0.02 |
| 5.15 | 3.80 | 2.98 | 0 | 1.53 | 1.37 | 0.19 |
| 5.25 | 4.22 | 1.98 | 0.05 | 1.04 | 1.15 | 0.62 |
| 5.35 | 2.23 | 1.03 | 0.55 | 0.54 | 0.88 | 0.97 |
| 5.45 | 0.66 | 0.81 | 1.89 | 0.21 | 0.62 | 0.68 |
| 5.55 | 0.06 | 1.24 | 3.42 | 0.17 | 0.34 | 0.23 |
| 5.65 | 0.01 | 1.40 | 3.21 | 0.52 | 0.22 | 0.04 |
| 5.75 | 0 | 0.96 | 1.73 | 1.03 | 0.37 | 0.02 |
| 5.85 | 0 | 0.65 | 0.45 | 1.08 | 0.64 | 0.17 |
| 5.95 | 0 | 0.66 | 0.10 | 0.69 | 0.72 | 0.84 |

At 575 K:

| r (Å) | Ca–Ca | Ca–Ni | Ca–Sn | Ni–Ni | Ni–Sn | Sn–Sn |
| --- | --- | --- | --- | --- | --- | --- |
| 2.25 | 0 | 0 | 0 | 0.07 | 0.02 | 0 |
| 2.35 | 0 | 0 | 0 | 0.69 | 0.67 | 0 |
| 2.45 | 0 | 0 | 0 | 2.52 | 4.10 | 0 |
| 2.55 | 0 | 0 | 0 | 4.49 | 8.00 | 0 |
| 2.65 | 0 | 0.05 | 0 | 4.54 | 6.23 | 0 |
| 2.75 | 0 | 0.32 | 0 | 2.76 | 3.05 | 0 |
| 2.85 | 0 | 0.92 | 0 | 1.20 | 1.30 | 0.01 |
| 2.95 | 0 | 1.94 | 0.05 | 0.41 | 0.64 | 0.13 |
| 3.05 | 0 | 2.97 | 0.41 | 0.11 | 0.32 | 0.48 |
| 3.15 | 0 | 3.41 | 1.94 | 0.04 | 0.16 | 1.23 |
| 3.25 | 0 | 3.57 | 4.54 | 0.06 | 0.07 | 2.12 |
| 3.35 | 0 | 3.23 | 6.10 | 0.14 | 0.02 | 2.60 |
| 3.45 | 0 | 2.33 | 5.43 | 0.29 | 0.03 | 2.04 |
| 3.55 | 0 | 1.33 | 3.87 | 0.41 | 0.09 | 1.31 |
| 3.65 | 0 | 0.54 | 3.01 | 0.48 | 0.25 | 0.56 |
| 3.75 | 0.04 | 0.15 | 2.08 | 0.40 | 0.53 | 0.18 |
| 3.85 | 0.29 | 0.04 | 1.42 | 0.26 | 0.78 | 0.07 |
| 3.95 | 0.90 | 0.01 | 0.77 | 0.22 | 0.77 | 0.20 |
| 4.05 | 1.65 | 0 | 0.28 | 0.32 | 0.63 | 0.50 |
| 4.15 | 2.40 | 0 | 0.07 | 0.71 | 0.41 | 1.05 |
| 4.25 | 2.92 | 0 | 0.01 | 1.19 | 0.35 | 2.04 |
| 4.35 | 2.63 | 0 | 0 | 1.59 | 0.56 | 3.19 |
| 4.45 | 1.49 | 0.01 | 0 | 2.16 | 0.94 | 3.75 |
| 4.55 | 0.76 | 0.04 | 0 | 2.20 | 1.07 | 3.12 |
| 4.65 | 0.24 | 0.21 | 0 | 1.76 | 1.07 | 1.72 |
| 4.75 | 0.14 | 0.82 | 0 | 1.12 | 1.23 | 0.61 |
| 4.85 | 0.27 | 1.89 | 0 | 1.04 | 1.75 | 0.15 |
| 4.95 | 0.87 | 3.05 | 0 | 1.29 | 2.20 | 0.05 |
| 5.05 | 1.47 | 3.48 | 0.01 | 1.57 | 2.11 | 0.10 |
| 5.15 | 3.10 | 3.11 | 0.05 | 1.44 | 1.67 | 0.27 |
| 5.25 | 2.92 | 2.22 | 0.25 | 1.13 | 1.25 | 0.50 |
| 5.35 | 2.40 | 1.50 | 0.76 | 0.72 | 0.92 | 0.64 |
| 5.45 | 1.28 | 1.15 | 1.73 | 0.42 | 0.65 | 0.62 |
| 5.55 | 0.57 | 1.06 | 2.63 | 0.37 | 0.45 | 0.37 |
| 5.65 | 0.18 | 1.12 | 2.57 | 0.53 | 0.35 | 0.21 |
| 5.75 | 0.04 | 1.02 | 1.96 | 0.79 | 0.42 | 0.13 |
| 5.85 | 0 | 0.82 | 0.96 | 0.88 | 0.56 | 0.35 |
| 5.95 | 0 | 0.68 | 0.40 | 0.82 | 0.69 | 0.87 |

At 850 K:

| r (Å) | Ca–Ca | Ca–Ni | Ca–Sn | Ni–Ni | Ni–Sn | Sn–Sn |
| --- | --- | --- | --- | --- | --- | --- |
| 2.15 | 0 | 0 | 0 | 0.01 | 0 | 0 |
| 2.25 | 0 | 0 | 0 | 0.23 | 0.09 | 0 |
| 2.35 | 0 | 0 | 0 | 1.04 | 1.14 | 0 |
| 2.45 | 0 | 0 | 0 | 2.53 | 4.34 | 0 |
| 2.55 | 0 | 0.02 | 0 | 3.65 | 6.65 | 0 |
| 2.65 | 0 | 0.13 | 0 | 3.69 | 5.57 | 0 |
| 2.75 | 0 | 0.52 | 0 | 2.78 | 3.36 | 0.02 |
| 2.85 | 0 | 1.20 | 0.02 | 1.62 | 1.75 | 0.06 |
| 2.95 | 0 | 2.04 | 0.21 | 0.75 | 0.83 | 0.20 |
| 3.05 | 0 | 2.82 | 1.02 | 0.36 | 0.45 | 0.62 |
| 3.15 | 0 | 3.14 | 2.38 | 0.18 | 0.23 | 1.22 |
| 3.25 | 0 | 3.18 | 4.02 | 0.14 | 0.14 | 1.81 |
| 3.35 | 0 | 2.84 | 4.89 | 0.18 | 0.08 | 2.05 |
| 3.45 | 0 | 2.05 | 5.07 | 0.26 | 0.08 | 1.89 |
| 3.55 | 0.02 | 1.51 | 3.97 | 0.34 | 0.13 | 1.42 |
| 3.65 | 0.03 | 0.87 | 3.10 | 0.34 | 0.27 | 0.80 |
| 3.75 | 0.35 | 0.40 | 2.37 | 0.39 | 0.45 | 0.40 |
| 3.85 | 0.49 | 0.19 | 1.51 | 0.31 | 0.61 | 0.24 |
| 3.95 | 1.06 | 0.06 | 0.96 | 0.30 | 0.66 | 0.26 |
| 4.05 | 1.48 | 0.01 | 0.43 | 0.43 | 0.60 | 0.55 |
| 4.15 | 1.74 | 0 | 0.16 | 0.73 | 0.54 | 1.15 |
| 4.25 | 2.36 | 0 | 0.09 | 1.21 | 0.52 | 2.14 |
| 4.35 | 2.09 | 0 | 0.03 | 1.56 | 0.62 | 2.92 |
| 4.45 | 1.59 | 0.04 | 0.01 | 1.90 | 0.80 | 3.14 |
| 4.55 | 1.15 | 0.15 | 0 | 1.87 | 1.03 | 2.80 |
| 4.65 | 0.58 | 0.47 | 0 | 1.68 | 1.09 | 1.91 |
| 4.75 | 0.48 | 0.95 | 0 | 1.34 | 1.32 | 1.02 |
| 4.85 | 0.65 | 1.76 | 0 | 1.22 | 1.60 | 0.40 |
| 4.95 | 1.03 | 2.50 | 0.01 | 1.29 | 1.86 | 0.20 |
| 5.05 | 1.51 | 2.88 | 0.04 | 1.42 | 1.96 | 0.18 |
| 5.15 | 2.23 | 2.85 | 0.16 | 1.34 | 1.77 | 0.24 |
| 5.25 | 2.54 | 2.37 | 0.42 | 1.12 | 1.39 | 0.36 |
| 5.35 | 2.08 | 1.78 | 0.91 | 0.85 | 1.06 | 0.50 |
| 5.45 | 1.65 | 1.42 | 1.56 | 0.63 | 0.75 | 0.50 |
| 5.55 | 0.87 | 1.26 | 2.02 | 0.54 | 0.56 | 0.43 |
| 5.65 | 0.47 | 1.05 | 2.12 | 0.58 | 0.47 | 0.33 |
| 5.75 | 0.18 | 0.95 | 1.73 | 0.68 | 0.47 | 0.35 |
| 5.85 | 0.04 | 0.86 | 1.28 | 0.77 | 0.56 | 0.44 |
| 5.95 | 0.01 | 0.73 | 0.72 | 0.78 | 0.63 | 0.87 |

At 1125 K:

| r (Å) | Ca–Ca | Ca–Ni | Ca–Sn | Ni–Ni | Ni–Sn | Sn–Sn |
| --- | --- | --- | --- | --- | --- | --- |
| 2.15 | 0 | 0 | 0 | 0.04 | 0.01 | 0 |
| 2.25 | 0 | 0 | 0 | 0.40 | 0.20 | 0 |
| 2.35 | 0 | 0.01 | 0 | 1.27 | 1.49 | 0 |
| 2.45 | 0 | 0.01 | 0 | 2.56 | 4.17 | 0 |
| 2.55 | 0 | 0.03 | 0 | 3.38 | 5.90 | 0 |
| 2.65 | 0 | 0.22 | 0 | 3.32 | 5.18 | 0 |
| 2.75 | 0 | 0.55 | 0.01 | 2.58 | 3.51 | 0.01 |
| 2.85 | 0 | 1.24 | 0.07 | 1.63 | 1.99 | 0.09 |
| 2.95 | 0 | 1.98 | 0.29 | 0.97 | 1.05 | 0.34 |
| 3.05 | 0 | 2.75 | 1.19 | 0.47 | 0.55 | 0.71 |
| 3.15 | 0 | 2.94 | 2.51 | 0.28 | 0.31 | 1.15 |
| 3.25 | 0 | 2.90 | 3.65 | 0.20 | 0.17 | 1.69 |
| 3.35 | 0.02 | 2.57 | 4.77 | 0.21 | 0.13 | 1.80 |
| 3.45 | 0 | 2.11 | 4.49 | 0.25 | 0.13 | 1.73 |
| 3.55 | 0.05 | 1.61 | 3.78 | 0.32 | 0.18 | 1.41 |
| 3.65 | 0.17 | 1.01 | 3.28 | 0.35 | 0.26 | 0.94 |
| 3.75 | 0.34 | 0.62 | 2.45 | 0.33 | 0.43 | 0.55 |
| 3.85 | 0.65 | 0.28 | 1.71 | 0.34 | 0.57 | 0.37 |
| 3.95 | 1.13 | 0.12 | 1.06 | 0.36 | 0.59 | 0.43 |
| 4.05 | 1.53 | 0.06 | 0.56 | 0.49 | 0.59 | 0.64 |
| 4.15 | 1.62 | 0.02 | 0.30 | 0.77 | 0.56 | 1.18 |
| 4.25 | 1.83 | 0.01 | 0.16 | 1.12 | 0.54 | 1.85 |
| 4.35 | 1.91 | 0.02 | 0.05 | 1.53 | 0.66 | 2.53 |
| 4.45 | 1.38 | 0.09 | 0.02 | 1.74 | 0.78 | 2.90 |
| 4.55 | 1.23 | 0.20 | 0.01 | 1.74 | 1.02 | 2.64 |
| 4.65 | 0.80 | 0.50 | 0 | 1.63 | 1.12 | 2.06 |
| 4.75 | 0.68 | 0.97 | 0 | 1.47 | 1.31 | 1.24 |
| 4.85 | 0.90 | 1.64 | 0 | 1.35 | 1.53 | 0.66 |
| 4.95 | 0.92 | 2.24 | 0.02 | 1.28 | 1.75 | 0.35 |
| 5.05 | 1.40 | 2.61 | 0.07 | 1.38 | 1.81 | 0.23 |
| 5.15 | 1.79 | 2.67 | 0.21 | 1.26 | 1.69 | 0.26 |
| 5.25 | 2.44 | 2.39 | 0.49 | 1.11 | 1.45 | 0.37 |
| 5.35 | 2.35 | 1.93 | 0.90 | 0.89 | 1.11 | 0.41 |
| 5.45 | 1.42 | 1.63 | 1.32 | 0.72 | 0.84 | 0.46 |
| 5.55 | 1.13 | 1.26 | 1.78 | 0.62 | 0.67 | 0.44 |
| 5.65 | 0.59 | 1.12 | 1.97 | 0.62 | 0.53 | 0.39 |
| 5.75 | 0.38 | 0.98 | 1.74 | 0.66 | 0.51 | 0.37 |
| 5.85 | 0.12 | 0.81 | 1.27 | 0.73 | 0.56 | 0.57 |
| 5.95 | 0.06 | 0.76 | 0.87 | 0.78 | 0.61 | 0.85 |

At 1400 K:

| r (Å) | Ca–Ca | Ca–Ni | Ca–Sn | Ni–Ni | Ni–Sn | Sn–Sn |
| --- | --- | --- | --- | --- | --- | --- |
| 2.05 | 0 | 0 | 0 | 0.01 | 0 | 0 |
| 2.15 | 0 | 0 | 0 | 0.11 | 0.03 | 0 |
| 2.25 | 0 | 0 | 0 | 0.50 | 0.34 | 0 |
| 2.35 | 0 | 0 | 0 | 1.45 | 1.76 | 0 |
| 2.45 | 0 | 0.02 | 0 | 2.38 | 4.00 | 0 |
| 2.55 | 0 | 0.11 | 0 | 2.98 | 5.31 | 0 |
| 2.65 | 0 | 0.29 | 0 | 2.85 | 4.84 | 0.01 |
| 2.75 | 0 | 0.80 | 0.04 | 2.38 | 3.35 | 0.04 |
| 2.85 | 0 | 1.42 | 0.14 | 1.67 | 2.20 | 0.14 |
| 2.95 | 0 | 1.82 | 0.62 | 1.20 | 1.26 | 0.43 |
| 3.05 | 0 | 2.50 | 1.31 | 0.76 | 0.76 | 0.82 |
| 3.15 | 0 | 2.70 | 2.30 | 0.49 | 0.42 | 1.03 |
| 3.25 | 0 | 2.79 | 3.57 | 0.31 | 0.30 | 1.36 |
| 3.35 | 0 | 2.43 | 4.24 | 0.24 | 0.21 | 1.54 |
| 3.45 | 0.02 | 2.07 | 4.30 | 0.27 | 0.17 | 1.46 |
| 3.55 | 0.07 | 1.56 | 3.91 | 0.29 | 0.23 | 1.41 |
| 3.65 | 0.08 | 1.01 | 3.08 | 0.32 | 0.27 | 1.08 |
| 3.75 | 0.35 | 0.80 | 2.32 | 0.32 | 0.37 | 0.76 |
| 3.85 | 0.68 | 0.46 | 1.73 | 0.39 | 0.45 | 0.58 |
| 3.95 | 1.03 | 0.24 | 1.28 | 0.42 | 0.51 | 0.58 |
| 4.05 | 1.55 | 0.11 | 0.79 | 0.58 | 0.58 | 0.82 |
| 4.15 | 1.69 | 0.07 | 0.46 | 0.81 | 0.56 | 1.17 |
| 4.25 | 1.69 | 0.06 | 0.27 | 1.05 | 0.63 | 1.77 |
| 4.35 | 1.66 | 0.06 | 0.13 | 1.41 | 0.69 | 2.33 |
| 4.45 | 1.62 | 0.13 | 0.06 | 1.55 | 0.80 | 2.57 |
| 4.55 | 1.38 | 0.31 | 0.03 | 1.62 | 0.92 | 2.48 |
| 4.65 | 0.89 | 0.55 | 0.02 | 1.59 | 1.08 | 1.97 |
| 4.75 | 0.81 | 0.97 | 0.01 | 1.46 | 1.33 | 1.42 |
| 4.85 | 0.84 | 1.43 | 0.02 | 1.41 | 1.48 | 0.90 |
| 4.95 | 0.97 | 1.92 | 0.04 | 1.34 | 1.66 | 0.54 |
| 5.05 | 1.41 | 2.36 | 0.12 | 1.31 | 1.70 | 0.38 |
| 5.15 | 1.79 | 2.44 | 0.26 | 1.24 | 1.64 | 0.31 |
| 5.25 | 1.77 | 2.36 | 0.52 | 1.11 | 1.42 | 0.34 |
| 5.35 | 1.79 | 2.09 | 0.91 | 0.94 | 1.20 | 0.34 |
| 5.45 | 1.74 | 1.73 | 1.26 | 0.84 | 0.95 | 0.42 |
| 5.55 | 1.27 | 1.43 | 1.40 | 0.68 | 0.78 | 0.41 |
| 5.65 | 0.89 | 1.12 | 1.63 | 0.69 | 0.64 | 0.42 |
| 5.75 | 0.46 | 0.97 | 1.59 | 0.68 | 0.59 | 0.47 |
| 5.85 | 0.29 | 0.88 | 1.32 | 0.72 | 0.61 | 0.58 |
| 5.95 | 0.18 | 0.77 | 1.06 | 0.74 | 0.62 | 0.85 |

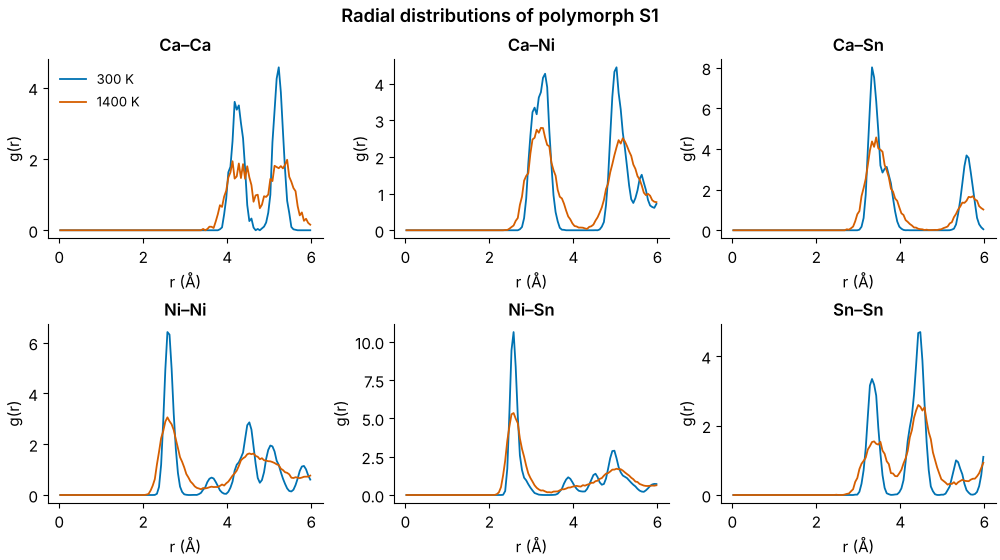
The radial distribution of each pair of elements in polymorph S1, at 300 and 1400 K.

The number of neighbours is the integral of 4πr²ρ g(r) out to the minimum after the first peak, on the finer steps. A peak under 0.8 doesn't count, and a pair is left out unless g(r), smoothed, then falls to under 1 and under 0.6 of the peak within the range gathered.

| T (K) | Pair | Peak (Å) | Height | Minimum (Å) | Of the second round the first | Of the first round the second |
| --- | --- | --- | --- | --- | --- | --- |
| 300 | Ca–Ca | 4.17 | 3.6 | 4.75 | 2.00 | 2.00 |
| 575 | Ca–Ca | 4.23 | 2.9 | 4.75 | 2.00 | 2.00 |
| 850 | Ca–Ca | 4.28 | 2.5 | 4.75 | 1.96 | 1.96 |
| 1125 | Ca–Ca | 4.38 | 2.0 | 4.75 | 1.89 | 1.89 |
| 1400 | Ca–Ca | 4.28 | 1.9 | 4.80 | 1.97 | 1.97 |
| 300 | Ca–Ni | 3.33 | 4.3 | 3.95 | 9.00 | 1.80 |
| 575 | Ca–Ni | 3.23 | 3.7 | 4.20 | 9.00 | 1.80 |
| 850 | Ca–Ni | 3.23 | 3.2 | 4.25 | 9.00 | 1.80 |
| 1125 | Ca–Ni | 3.18 | 3.0 | 4.25 | 9.00 | 1.80 |
| 1400 | Ca–Ni | 3.23 | 2.8 | 4.30 | 9.01 | 1.80 |
| 300 | Ca–Sn | 3.33 | 8.0 | 4.35 | 9.00 | 3.00 |
| 575 | Ca–Sn | 3.38 | 6.1 | 4.40 | 9.00 | 3.00 |
| 850 | Ca–Sn | 3.43 | 5.2 | 4.65 | 9.00 | 3.00 |
| 1125 | Ca–Sn | 3.38 | 4.9 | 4.80 | 9.00 | 3.00 |
| 1400 | Ca–Sn | 3.43 | 4.6 | 4.80 | 9.00 | 3.00 |
| 300 | Ni–Ni | 2.58 | 6.4 | 3.15 | 4.80 | 4.80 |
| 575 | Ni–Ni | 2.62 | 4.9 | 3.20 | 4.81 | 4.81 |
| 850 | Ni–Ni | 2.62 | 3.9 | 3.30 | 4.87 | 4.87 |
| 1125 | Ni–Ni | 2.58 | 3.4 | 3.30 | 4.87 | 4.87 |
| 1400 | Ni–Ni | 2.58 | 3.1 | 3.40 | 4.95 | 4.95 |
| 300 | Ni–Sn | 2.58 | 10.6 | 3.40 | 4.20 | 7.00 |
| 575 | Ni–Sn | 2.58 | 8.2 | 3.40 | 4.20 | 7.00 |
| 850 | Ni–Sn | 2.58 | 6.7 | 3.45 | 4.21 | 7.01 |
| 1125 | Ni–Sn | 2.58 | 6.1 | 3.40 | 4.18 | 6.97 |
| 1400 | Ni–Sn | 2.58 | 5.3 | 3.45 | 4.19 | 6.99 |
| 300 | Sn–Sn | 3.33 | 3.3 | 3.85 | 3.00 | 3.00 |
| 575 | Sn–Sn | 3.33 | 2.6 | 3.85 | 3.00 | 3.00 |
| 850 | Sn–Sn | 3.38 | 2.1 | 3.90 | 3.01 | 3.01 |
| 1125 | Sn–Sn | 3.43 | 1.8 | 3.90 | 3.01 | 3.01 |
| 1400 | Sn–Sn | 3.38 | 1.5 | 3.90 | 2.95 | 2.95 |

## Vibrational spectra

Each element's spectrum is the power of the Fourier transform of its velocities, in overlapping windows of 4 ps, with the frequencies corrected for the time step. For comparison the 648 harmonic modes of the same box were found at 0 K by finite displacements, up to 8.5 THz, and none is imaginary beyond 0.3i THz. The difference between the two is from expansion and anharmonic motion.

The spectrum of Ca in 1/THz, smoothed by a Gaussian of σ = 0.15 THz, up to 9.6 THz and without the empty rows:

| THz | Harmonic | 300 K | 575 K | 850 K | 1125 K | 1400 K |
| --- | --- | --- | --- | --- | --- | --- |
| 0.12 | 0.005 | 0.000 | 0.000 | 0.000 | 0.000 | 0.000 |
| 0.62 | 0.000 | 0.000 | 0.000 | 0.001 | 0.001 | 0.001 |
| 0.88 | 0.000 | 0.001 | 0.001 | 0.002 | 0.003 | 0.004 |
| 1.12 | 0.001 | 0.003 | 0.005 | 0.007 | 0.010 | 0.012 |
| 1.38 | 0.007 | 0.012 | 0.014 | 0.016 | 0.018 | 0.020 |
| 1.62 | 0.024 | 0.021 | 0.019 | 0.021 | 0.022 | 0.028 |
| 1.88 | 0.015 | 0.021 | 0.023 | 0.029 | 0.031 | 0.042 |
| 2.12 | 0.021 | 0.032 | 0.042 | 0.046 | 0.054 | 0.061 |
| 2.38 | 0.057 | 0.062 | 0.069 | 0.064 | 0.075 | 0.070 |
| 2.62 | 0.088 | 0.076 | 0.077 | 0.067 | 0.072 | 0.067 |
| 2.88 | 0.065 | 0.060 | 0.064 | 0.054 | 0.059 | 0.064 |
| 3.12 | 0.038 | 0.043 | 0.053 | 0.045 | 0.053 | 0.064 |
| 3.38 | 0.035 | 0.038 | 0.046 | 0.043 | 0.053 | 0.069 |
| 3.62 | 0.029 | 0.033 | 0.040 | 0.047 | 0.063 | 0.091 |
| 3.88 | 0.022 | 0.036 | 0.053 | 0.077 | 0.105 | 0.150 |
| 4.12 | 0.040 | 0.086 | 0.120 | 0.171 | 0.211 | 0.251 |
| 4.38 | 0.166 | 0.242 | 0.268 | 0.317 | 0.350 | 0.370 |
| 4.62 | 0.485 | 0.466 | 0.409 | 0.461 | 0.471 | 0.473 |
| 4.88 | 0.618 | 0.617 | 0.546 | 0.585 | 0.552 | 0.528 |
| 5.12 | 0.654 | 0.684 | 0.659 | 0.607 | 0.545 | 0.494 |
| 5.38 | 0.785 | 0.611 | 0.587 | 0.500 | 0.444 | 0.362 |
| 5.62 | 0.426 | 0.396 | 0.388 | 0.333 | 0.288 | 0.223 |
| 5.88 | 0.207 | 0.209 | 0.210 | 0.173 | 0.154 | 0.140 |
| 6.12 | 0.106 | 0.103 | 0.103 | 0.085 | 0.089 | 0.093 |
| 6.38 | 0.057 | 0.051 | 0.053 | 0.053 | 0.059 | 0.065 |
| 6.62 | 0.025 | 0.024 | 0.030 | 0.040 | 0.043 | 0.051 |
| 6.88 | 0.006 | 0.014 | 0.024 | 0.033 | 0.035 | 0.042 |
| 7.12 | 0.004 | 0.013 | 0.021 | 0.026 | 0.028 | 0.033 |
| 7.38 | 0.008 | 0.011 | 0.016 | 0.020 | 0.022 | 0.026 |
| 7.62 | 0.003 | 0.008 | 0.013 | 0.017 | 0.018 | 0.020 |
| 7.88 | 0.001 | 0.005 | 0.010 | 0.012 | 0.014 | 0.016 |
| 8.12 | 0.000 | 0.004 | 0.007 | 0.009 | 0.010 | 0.012 |
| 8.38 | 0.000 | 0.003 | 0.004 | 0.006 | 0.008 | 0.009 |
| 8.62 | 0.000 | 0.002 | 0.003 | 0.005 | 0.006 | 0.007 |
| 8.88 | 0.000 | 0.001 | 0.002 | 0.003 | 0.004 | 0.005 |
| 9.12 | 0.000 | 0.001 | 0.002 | 0.003 | 0.004 | 0.004 |
| 9.38 | 0.000 | 0.001 | 0.001 | 0.002 | 0.003 | 0.004 |
| 9.62 | 0.000 | 0.001 | 0.001 | 0.002 | 0.002 | 0.003 |

The spectrum of Ni in 1/THz, smoothed by a Gaussian of σ = 0.15 THz, up to 9.6 THz and without the empty rows:

| THz | Harmonic | 300 K | 575 K | 850 K | 1125 K | 1400 K |
| --- | --- | --- | --- | --- | --- | --- |
| 0.12 | 0.007 | 0.000 | 0.000 | 0.000 | 0.000 | 0.000 |
| 0.38 | 0.000 | 0.000 | 0.000 | 0.001 | 0.001 | 0.001 |
| 0.62 | 0.000 | 0.000 | 0.001 | 0.002 | 0.002 | 0.004 |
| 0.88 | 0.000 | 0.003 | 0.004 | 0.006 | 0.009 | 0.013 |
| 1.12 | 0.005 | 0.015 | 0.017 | 0.021 | 0.026 | 0.030 |
| 1.38 | 0.023 | 0.031 | 0.031 | 0.036 | 0.038 | 0.046 |
| 1.62 | 0.030 | 0.039 | 0.035 | 0.046 | 0.046 | 0.062 |
| 1.88 | 0.029 | 0.043 | 0.048 | 0.067 | 0.069 | 0.087 |
| 2.12 | 0.047 | 0.061 | 0.080 | 0.094 | 0.102 | 0.110 |
| 2.38 | 0.095 | 0.089 | 0.110 | 0.112 | 0.120 | 0.119 |
| 2.62 | 0.131 | 0.104 | 0.114 | 0.112 | 0.116 | 0.122 |
| 2.88 | 0.093 | 0.101 | 0.105 | 0.110 | 0.115 | 0.133 |
| 3.12 | 0.083 | 0.104 | 0.110 | 0.122 | 0.133 | 0.149 |
| 3.38 | 0.094 | 0.122 | 0.128 | 0.138 | 0.153 | 0.157 |
| 3.62 | 0.120 | 0.141 | 0.146 | 0.151 | 0.161 | 0.165 |
| 3.88 | 0.146 | 0.161 | 0.160 | 0.158 | 0.168 | 0.191 |
| 4.12 | 0.201 | 0.158 | 0.166 | 0.180 | 0.202 | 0.226 |
| 4.38 | 0.138 | 0.158 | 0.195 | 0.230 | 0.233 | 0.229 |
| 4.62 | 0.176 | 0.229 | 0.239 | 0.247 | 0.221 | 0.210 |
| 4.88 | 0.267 | 0.278 | 0.233 | 0.220 | 0.199 | 0.193 |
| 5.12 | 0.283 | 0.231 | 0.204 | 0.204 | 0.192 | 0.180 |
| 5.38 | 0.191 | 0.194 | 0.208 | 0.204 | 0.191 | 0.172 |
| 5.62 | 0.174 | 0.207 | 0.219 | 0.193 | 0.186 | 0.165 |
| 5.88 | 0.230 | 0.210 | 0.208 | 0.171 | 0.167 | 0.156 |
| 6.12 | 0.211 | 0.195 | 0.177 | 0.148 | 0.145 | 0.149 |
| 6.38 | 0.218 | 0.152 | 0.135 | 0.134 | 0.141 | 0.145 |
| 6.62 | 0.124 | 0.114 | 0.120 | 0.142 | 0.147 | 0.136 |
| 6.88 | 0.091 | 0.120 | 0.144 | 0.151 | 0.141 | 0.118 |
| 7.12 | 0.112 | 0.158 | 0.159 | 0.135 | 0.121 | 0.098 |
| 7.38 | 0.216 | 0.169 | 0.141 | 0.111 | 0.094 | 0.078 |
| 7.62 | 0.167 | 0.141 | 0.109 | 0.086 | 0.073 | 0.060 |
| 7.88 | 0.140 | 0.107 | 0.075 | 0.061 | 0.056 | 0.047 |
| 8.12 | 0.108 | 0.066 | 0.047 | 0.041 | 0.040 | 0.037 |
| 8.38 | 0.036 | 0.030 | 0.028 | 0.028 | 0.029 | 0.030 |
| 8.62 | 0.007 | 0.014 | 0.018 | 0.021 | 0.023 | 0.025 |
| 8.88 | 0.000 | 0.009 | 0.013 | 0.016 | 0.019 | 0.020 |
| 9.12 | 0.000 | 0.006 | 0.010 | 0.013 | 0.016 | 0.017 |
| 9.38 | 0.000 | 0.005 | 0.009 | 0.011 | 0.013 | 0.014 |
| 9.62 | 0.000 | 0.004 | 0.007 | 0.010 | 0.012 | 0.013 |

The spectrum of Sn in 1/THz, smoothed by a Gaussian of σ = 0.15 THz, up to 9.6 THz and without the empty rows:

| THz | Harmonic | 300 K | 575 K | 850 K | 1125 K | 1400 K |
| --- | --- | --- | --- | --- | --- | --- |
| 0.12 | 0.014 | 0.000 | 0.000 | 0.000 | 0.000 | 0.001 |
| 0.38 | 0.001 | 0.000 | 0.001 | 0.001 | 0.002 | 0.003 |
| 0.62 | 0.000 | 0.001 | 0.002 | 0.003 | 0.005 | 0.009 |
| 0.88 | 0.000 | 0.005 | 0.008 | 0.014 | 0.022 | 0.031 |
| 1.12 | 0.009 | 0.029 | 0.038 | 0.051 | 0.067 | 0.081 |
| 1.38 | 0.051 | 0.081 | 0.088 | 0.110 | 0.122 | 0.148 |
| 1.62 | 0.114 | 0.147 | 0.136 | 0.176 | 0.167 | 0.212 |
| 1.88 | 0.189 | 0.184 | 0.194 | 0.239 | 0.227 | 0.274 |
| 2.12 | 0.201 | 0.225 | 0.272 | 0.298 | 0.307 | 0.327 |
| 2.38 | 0.306 | 0.304 | 0.353 | 0.343 | 0.363 | 0.340 |
| 2.62 | 0.391 | 0.352 | 0.365 | 0.342 | 0.347 | 0.314 |
| 2.88 | 0.329 | 0.340 | 0.328 | 0.311 | 0.302 | 0.285 |
| 3.12 | 0.290 | 0.323 | 0.310 | 0.276 | 0.266 | 0.238 |
| 3.38 | 0.305 | 0.304 | 0.263 | 0.216 | 0.203 | 0.176 |
| 3.62 | 0.253 | 0.218 | 0.176 | 0.148 | 0.137 | 0.131 |
| 3.88 | 0.129 | 0.128 | 0.121 | 0.108 | 0.106 | 0.108 |
| 4.12 | 0.104 | 0.091 | 0.095 | 0.091 | 0.098 | 0.099 |
| 4.38 | 0.076 | 0.076 | 0.080 | 0.089 | 0.094 | 0.093 |
| 4.62 | 0.079 | 0.082 | 0.077 | 0.087 | 0.083 | 0.085 |
| 4.88 | 0.083 | 0.087 | 0.073 | 0.079 | 0.075 | 0.082 |
| 5.12 | 0.082 | 0.073 | 0.069 | 0.078 | 0.079 | 0.083 |
| 5.38 | 0.058 | 0.067 | 0.074 | 0.085 | 0.085 | 0.081 |
| 5.62 | 0.063 | 0.073 | 0.081 | 0.085 | 0.083 | 0.077 |
| 5.88 | 0.072 | 0.074 | 0.080 | 0.073 | 0.075 | 0.078 |
| 6.12 | 0.075 | 0.071 | 0.070 | 0.063 | 0.069 | 0.082 |
| 6.38 | 0.078 | 0.057 | 0.058 | 0.064 | 0.077 | 0.084 |
| 6.62 | 0.046 | 0.045 | 0.062 | 0.082 | 0.090 | 0.081 |
| 6.88 | 0.035 | 0.060 | 0.087 | 0.095 | 0.089 | 0.073 |
| 7.12 | 0.060 | 0.100 | 0.103 | 0.089 | 0.076 | 0.061 |
| 7.38 | 0.154 | 0.116 | 0.093 | 0.073 | 0.059 | 0.048 |
| 7.62 | 0.121 | 0.098 | 0.072 | 0.057 | 0.046 | 0.038 |
| 7.88 | 0.105 | 0.075 | 0.050 | 0.041 | 0.035 | 0.030 |
| 8.12 | 0.081 | 0.046 | 0.031 | 0.027 | 0.025 | 0.023 |
| 8.38 | 0.028 | 0.021 | 0.019 | 0.018 | 0.018 | 0.018 |
| 8.62 | 0.005 | 0.010 | 0.012 | 0.013 | 0.014 | 0.015 |
| 8.88 | 0.000 | 0.006 | 0.008 | 0.010 | 0.011 | 0.012 |
| 9.12 | 0.000 | 0.004 | 0.006 | 0.008 | 0.009 | 0.010 |
| 9.38 | 0.000 | 0.003 | 0.005 | 0.007 | 0.008 | 0.008 |
| 9.62 | 0.000 | 0.003 | 0.004 | 0.006 | 0.007 | 0.007 |

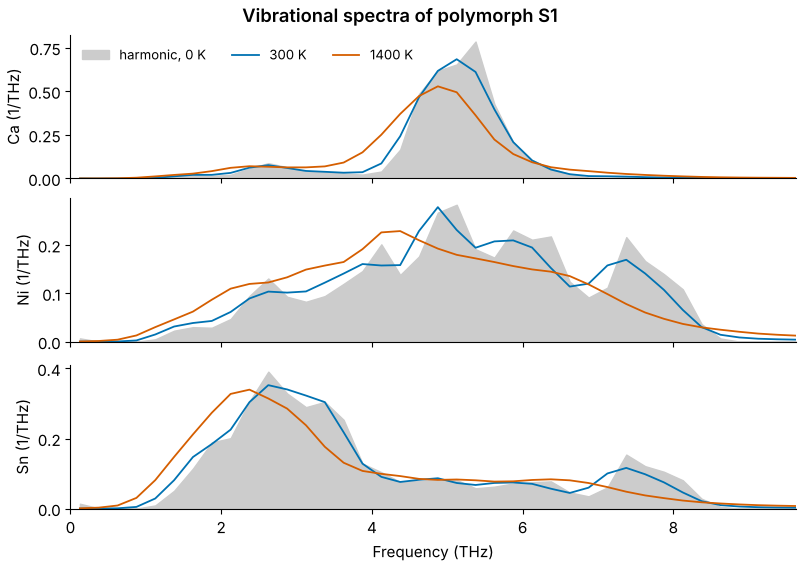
Each element's vibrational spectrum in polymorph S1, from its velocities at 300 and 1400 K, over the harmonic spectrum of the same box at 0 K (grey). Each curve has an area of 1.

Each element's mean frequency is the first moment of its spectrum before smoothing, from 0.2 THz to a quarter above the highest harmonic mode. Broad tails count in it, so it can rise while the peaks fall. The table has it in THz, with the error from the scatter between parts of the run, and its change from the harmonic one.

| Element | Harmonic | 300 K | 575 K | 850 K | 1125 K | 1400 K |
| --- | --- | --- | --- | --- | --- | --- |
| Ca | 4.94 | 4.92 ± 0.01 (−0.5%) | 4.91 ± 0.01 (−0.6%) | 4.87 ± 0.02 (−1.3%) | 4.81 ± 0.02 (−2.6%) | 4.75 ± 0.02 (−3.9%) |
| Ni | 5.29 | 5.18 ± 0.02 (−2.0%) | 5.09 ± 0.02 (−3.8%) | 4.97 ± 0.01 (−6.0%) | 4.90 ± 0.01 (−7.2%) | 4.77 ± 0.01 (−9.8%) |
| Sn | 3.97 | 3.89 ± 0.02 (−2.1%) | 3.82 ± 0.04 (−3.9%) | 3.75 ± 0.04 (−5.6%) | 3.71 ± 0.01 (−6.6%) | 3.61 ± 0.02 (−9.1%) |
